# Valence photoemission: Na4SrTe2F2, polymorph F1

The nominal charges in Na4SrTe2F2 are Na +1, Sr +2, Te -2 and F -1.

An X-ray ejects a valence electron from close to a nucleus, where its orbital is much as in the free atom. So the spectrum is the density of filled states, with each element's s, p, d and f parts weighted by that atomic shell's cross-section: I(E) = Σ (σ/s) × D(E), with s the share that is explained below. The weights fall at different rates as the photons harden, so two photon energies tell the orbitals apart.

The states are from r²SCAN, at a cutoff of 500 eV, on the structure that r²SCAN+rVV10 relaxed, and are repeated in LAK, a meta-GGA of another design, for an error bar. Their energies are Kohn–Sham levels, which put localised bands at too small a binding energy. Spin–orbit splitting, satellites, lifetimes and the angle of emission are left out. Spectra are broadened to 0.6 eV at half height.

A cross-section is for a whole electron, while D(E) counts only the part of each state that lies inside the atoms' spheres. So each cross-section is divided by the share of the free atom's orbital that lies inside the same sphere. That is rough where the share is small, as for a cation's empty outer shells.

Nothing bound by more than 34 eV is shown.

Ordering of polymorph F1: F1-1, Cmcm, 18 atoms, standing for orderings with 100% of the polymorph's weight at 300 K.

For reference, Na2Te and SrF2 are relaxed in the same way and put through the same calculation. They made up the lowest mixture of competing phases at 0 K in the learned potential of the structure search. DFT may favour another mixture, so a sample that split could hold other phases, with other spectra.

The cross-sections are calculated for free atoms in their ground configurations, in the Hartree–Fock–Slater model, without relativity. For each electron of a shell l they are σ = (4π²αω/3)[l R(l − 1)² + (l + 1) R(l + 1)²]/(2l + 1), with R the radial dipole integral to the continuum. Each orbital is given the cross-section of the element's outermost shell of that kind. Where the filled s or p shell beneath is in the valence too, states within 6 eV of that deep band's peak are given the deep shell's cross-section instead. A d or f part with no such shell in the valence is mostly the neighbours' tails, and gets no weight.

| Shell | Level in the free atom (eV) | Barns per electron at 1.5 keV | Barns per electron at 6 keV | Radius set for the sphere (Å) | Share inside it |
| --- | --- | --- | --- | --- | --- |
| F 2s | -35.9 | 1400 | 29.8 | 0.85 | 0.908 |
| F 2p | -17.0 | 126 | 0.679 | 0.85 | 0.846 |
| Na 3s | -5.1 | 85.5 | 2.13 | 1.45 | 0.228 |
| Na 3p | -3.0 | 5.25 | 0.0344 | 1.45 | 0.0663 |
| Na 2p | -36.3 | 423 | 2.74 | 1.45 | 0.999 |
| Sr 5s | -5.0 | 171 | 10.7 | 1.45 | 0.14 |
| Sr 5p | -2.9 | 72.1 | 2.2 | 1.45 | 0.0359 |
| Sr 4p | -27.7 | 1700 | 52.2 | 1.45 | 0.968 |
| Sr 4d | -4.0 | 280 | 2.1 | 1.45 | 0.616 |
| Te 5s | -17.2 | 856 | 59 | 1.38 | 0.789 |
| Te 5p | -8.6 | 640 | 29.5 | 1.38 | 0.585 |
| Sr 4s | -45.0 | 1970 | 124 | 1.45 | 0.99 |

## Na4SrTe2F2, polymorph F1, ordering F1-1

In r²SCAN, on a 6×4×2 mesh, the highest filled level is at 2.6558 eV. The settings and the last cycles are below, and then, as a sample of VASP's projections, those of the highest filled band at the first k-point. The atoms are 4 F, 8 Na, 2 Sr, 4 Te, in that order.

```
ENCUT = 500
ISMEAR = 0
SIGMA = 0.03
METAGGA = R2SCAN
LORBIT = 1
RWIGS = 0.85 1.45 1.45 1.38

       N       E                     dE             d eps       ncg     rms          rms(c)
DAV:   9    -0.220663989169E+03    0.37531E-04   -0.15505E-05  2696   0.253E-02    0.104E-02
DAV:  10    -0.220663987124E+03    0.20451E-05   -0.65582E-06  2304   0.209E-02
   1 F= -.22066399E+03 E0= -.22066399E+03  d E =-.102173E-19

band    64 # energy    2.64605019 # occ.  2.00000000
ion      s     py     pz     px    dxy    dyz    dz2    dxz  x2-y2  fy3x2   fxyz   fyz2    fz3   fxz2   fzx2    fx3    tot
    1  0.000  0.000  0.000  0.001  0.000  0.000  0.000  0.000  0.000  0.000  0.000  0.000  0.000  0.000  0.000  0.000  0.001
    2  0.000  0.000  0.000  0.001  0.000  0.000  0.000  0.000  0.000  0.000  0.000  0.000  0.000  0.000  0.000  0.000  0.001
    3  0.000  0.000  0.000  0.000  0.000  0.000  0.000  0.000  0.000  0.000  0.000  0.000  0.000  0.000  0.000  0.000  0.000
    4  0.000  0.000  0.000  0.000  0.000  0.000  0.000  0.000  0.000  0.000  0.000  0.000  0.000  0.000  0.000  0.000  0.000
    5  0.000  0.000  0.000  0.002  0.001  0.000  0.000  0.001  0.000  0.000  0.000  0.000  0.000  0.000  0.000  0.000  0.006
    6  0.000  0.000  0.000  0.002  0.001  0.000  0.000  0.001  0.000  0.000  0.000  0.000  0.000  0.000  0.000  0.000  0.006
    7  0.000  0.000  0.000  0.000  0.000  0.000  0.000  0.000  0.000  0.000  0.000  0.000  0.000  0.000  0.000  0.000  0.001
    8  0.000  0.000  0.000  0.000  0.000  0.000  0.000  0.000  0.000  0.000  0.000  0.000  0.000  0.000  0.000  0.000  0.001
    9  0.000  0.000  0.000  0.000  0.004  0.000  0.000  0.004  0.000  0.000  0.000  0.000  0.000  0.000  0.000  0.000  0.009
   10  0.000  0.000  0.000  0.000  0.004  0.000  0.000  0.004  0.000  0.000  0.000  0.000  0.000  0.000  0.000  0.000  0.009
   11  0.000  0.000  0.000  0.002  0.001  0.000  0.000  0.001  0.000  0.000  0.000  0.000  0.000  0.000  0.000  0.000  0.006
   12  0.000  0.000  0.000  0.002  0.001  0.000  0.000  0.001  0.000  0.000  0.000  0.000  0.000  0.000  0.000  0.000  0.006
   13  0.000  0.000  0.000  0.000  0.000  0.000  0.000  0.000  0.000  0.000  0.000  0.000  0.000  0.000  0.000  0.000  0.000
   14  0.000  0.000  0.000  0.000  0.000  0.000  0.000  0.000  0.000  0.000  0.000  0.000  0.000  0.000  0.000  0.000  0.000
   15  0.000  0.000  0.000  0.238  0.000  0.000  0.000  0.000  0.000  0.000  0.000  0.000  0.000  0.000  0.000  0.000  0.238
   16  0.000  0.000  0.000  0.239  0.000  0.000  0.000  0.000  0.000  0.000  0.000  0.000  0.000  0.000  0.000  0.000  0.239
   17  0.000  0.000  0.000  0.005  0.000  0.000  0.000  0.000  0.000  0.000  0.000  0.000  0.000  0.000  0.000  0.000  0.005
   18  0.000  0.000  0.000  0.005  0.000  0.000  0.000  0.000  0.000  0.000  0.000  0.000  0.000  0.000  0.000  0.000  0.005
tot    0.000  0.000  0.000  0.499  0.015  0.000  0.000  0.015  0.000  0.000  0.001  0.000  0.000  0.001  0.000  0.000  0.532
```

In LAK, on a 6×4×2 mesh, the highest filled level is at 2.7882 eV. The settings and the last cycles are below, and then, as a sample of VASP's projections, those of the highest filled band at the first k-point. The atoms are 4 F, 8 Na, 2 Sr, 4 Te, in that order.

```
ENCUT = 500
ISMEAR = 0
SIGMA = 0.03
METAGGA = LAK
LORBIT = 1
RWIGS = 0.85 1.45 1.45 1.38

       N       E                     dE             d eps       ncg     rms          rms(c)
DAV:  11     0.104204187005E+03    0.60855E-04   -0.29884E-05  2928   0.286E-02    0.302E-02
DAV:  12     0.104204199765E+03    0.12759E-04   -0.64322E-06  2272   0.208E-02
   1 F= 0.10420420E+03 E0= 0.10420420E+03  d E =-.139394E-13

band    64 # energy    2.77866943 # occ.  2.00000000
ion      s     py     pz     px    dxy    dyz    dz2    dxz  x2-y2  fy3x2   fxyz   fyz2    fz3   fxz2   fzx2    fx3    tot
    1  0.000  0.000  0.000  0.001  0.000  0.000  0.000  0.000  0.000  0.000  0.000  0.000  0.000  0.000  0.000  0.000  0.001
    2  0.000  0.000  0.000  0.001  0.000  0.000  0.000  0.000  0.000  0.000  0.000  0.000  0.000  0.000  0.000  0.000  0.001
    3  0.000  0.000  0.000  0.000  0.000  0.000  0.000  0.000  0.000  0.000  0.000  0.000  0.000  0.000  0.000  0.000  0.000
    4  0.000  0.000  0.000  0.000  0.000  0.000  0.000  0.000  0.000  0.000  0.000  0.000  0.000  0.000  0.000  0.000  0.000
    5  0.000  0.000  0.000  0.002  0.002  0.000  0.000  0.001  0.000  0.000  0.000  0.000  0.000  0.000  0.000  0.000  0.006
    6  0.000  0.000  0.000  0.002  0.002  0.000  0.000  0.001  0.000  0.000  0.000  0.000  0.000  0.000  0.000  0.000  0.006
    7  0.000  0.000  0.000  0.000  0.000  0.000  0.000  0.000  0.000  0.000  0.000  0.000  0.000  0.000  0.000  0.000  0.001
    8  0.000  0.000  0.000  0.000  0.000  0.000  0.000  0.000  0.000  0.000  0.000  0.000  0.000  0.000  0.000  0.000  0.001
    9  0.000  0.000  0.000  0.000  0.004  0.000  0.000  0.005  0.000  0.000  0.000  0.000  0.000  0.000  0.000  0.000  0.009
   10  0.000  0.000  0.000  0.000  0.004  0.000  0.000  0.005  0.000  0.000  0.000  0.000  0.000  0.000  0.000  0.000  0.009
   11  0.000  0.000  0.000  0.002  0.002  0.000  0.000  0.001  0.000  0.000  0.000  0.000  0.000  0.000  0.000  0.000  0.006
   12  0.000  0.000  0.000  0.002  0.002  0.000  0.000  0.001  0.000  0.000  0.000  0.000  0.000  0.000  0.000  0.000  0.006
   13  0.000  0.000  0.000  0.000  0.000  0.000  0.000  0.000  0.000  0.000  0.000  0.000  0.000  0.000  0.000  0.000  0.000
   14  0.000  0.000  0.000  0.000  0.000  0.000  0.000  0.000  0.000  0.000  0.000  0.000  0.000  0.000  0.000  0.000  0.000
   15  0.000  0.000  0.000  0.234  0.000  0.000  0.000  0.000  0.000  0.000  0.000  0.000  0.000  0.000  0.000  0.000  0.234
   16  0.000  0.000  0.000  0.235  0.000  0.000  0.000  0.000  0.000  0.000  0.000  0.000  0.000  0.000  0.000  0.000  0.235
   17  0.000  0.000  0.000  0.005  0.000  0.000  0.000  0.000  0.000  0.000  0.000  0.000  0.000  0.000  0.000  0.000  0.005
   18  0.000  0.000  0.000  0.005  0.000  0.000  0.000  0.000  0.000  0.000  0.000  0.000  0.000  0.000  0.000  0.000  0.005
tot    0.000  0.000  0.000  0.492  0.016  0.000  0.000  0.015  0.000  0.000  0.001  0.000  0.000  0.001  0.000  0.000  0.525
```

The filled states of r²SCAN, per eV and atom, summed from VASP's projections with a Gaussian of standard deviation 0.15 eV, and the two spectra in barns per eV and atom, are below. Rows with next to no filled states are left out.

| Binding energy (eV) | F s | F p | Na s | Na p | Na d | Na f | Sr s | Sr p | Sr d | Te s | Te p | At 1.5 keV | At 6 keV |
| --- | --- | --- | --- | --- | --- | --- | --- | --- | --- | --- | --- | --- | --- |
| -0.2 | 0.000 | 0.000 | 0.000 | 0.000 | 0.000 | 0.000 | 0.000 | 0.000 | 0.000 | 0.000 | 0.009 | 24.7 | 1.13 |
| 0.0 | 0.000 | 0.000 | 0.000 | 0.002 | 0.002 | 0.000 | 0.000 | 0.000 | 0.000 | 0.000 | 0.044 | 72.2 | 3.29 |
| 0.2 | 0.000 | 0.002 | 0.000 | 0.004 | 0.004 | 0.001 | 0.000 | 0.000 | 0.002 | 0.000 | 0.111 | 161 | 7.29 |
| 0.4 | 0.000 | 0.006 | 0.002 | 0.012 | 0.009 | 0.002 | 0.000 | 0.002 | 0.005 | 0.001 | 0.289 | 259 | 11.7 |
| 0.6 | 0.000 | 0.008 | 0.004 | 0.015 | 0.009 | 0.002 | 0.000 | 0.002 | 0.004 | 0.001 | 0.300 | 304 | 13.8 |
| 0.8 | 0.000 | 0.008 | 0.005 | 0.012 | 0.006 | 0.001 | 0.001 | 0.002 | 0.006 | 0.001 | 0.241 | 301 | 13.6 |
| 1.0 | 0.000 | 0.011 | 0.007 | 0.013 | 0.006 | 0.001 | 0.001 | 0.004 | 0.008 | 0.002 | 0.264 | 291 | 13.1 |
| 1.2 | 0.000 | 0.012 | 0.008 | 0.013 | 0.004 | 0.001 | 0.001 | 0.003 | 0.005 | 0.002 | 0.214 | 294 | 13.2 |
| 1.4 | 0.000 | 0.020 | 0.013 | 0.021 | 0.006 | 0.001 | 0.001 | 0.004 | 0.007 | 0.002 | 0.283 | 317 | 14.1 |
| 1.6 | 0.001 | 0.024 | 0.021 | 0.021 | 0.007 | 0.001 | 0.002 | 0.004 | 0.007 | 0.002 | 0.307 | 322 | 14.3 |
| 1.8 | 0.001 | 0.019 | 0.022 | 0.013 | 0.006 | 0.000 | 0.003 | 0.003 | 0.005 | 0.002 | 0.240 | 276 | 12.3 |
| 2.0 | 0.001 | 0.013 | 0.017 | 0.007 | 0.004 | 0.000 | 0.004 | 0.002 | 0.004 | 0.001 | 0.161 | 195 | 8.68 |
| 2.2 | 0.001 | 0.005 | 0.009 | 0.002 | 0.002 | 0.000 | 0.002 | 0.001 | 0.002 | 0.000 | 0.078 | 111 | 4.93 |
| 2.4 | 0.000 | 0.001 | 0.003 | 0.000 | 0.000 | 0.000 | 0.001 | 0.000 | 0.001 | 0.000 | 0.020 | 47.2 | 2.1 |
| 2.6 | 0.000 | 0.000 | 0.000 | 0.000 | 0.000 | 0.000 | 0.000 | 0.000 | 0.000 | 0.000 | 0.003 | 14.2 | 0.633 |
| 4.4 | 0.000 | 0.013 | 0.000 | 0.000 | 0.000 | 0.000 | 0.000 | 0.000 | 0.000 | 0.000 | 0.000 | 26 | 0.277 |
| 4.6 | 0.000 | 0.242 | 0.002 | 0.008 | 0.002 | 0.002 | 0.000 | 0.003 | 0.001 | 0.001 | 0.001 | 88.1 | 0.914 |
| 4.8 | 0.000 | 1.121 | 0.013 | 0.039 | 0.012 | 0.009 | 0.000 | 0.010 | 0.006 | 0.002 | 0.004 | 181 | 1.86 |
| 5.0 | 0.000 | 1.780 | 0.039 | 0.054 | 0.031 | 0.013 | 0.002 | 0.009 | 0.011 | 0.004 | 0.007 | 233 | 2.41 |
| 5.2 | 0.000 | 1.184 | 0.035 | 0.022 | 0.026 | 0.006 | 0.004 | 0.004 | 0.012 | 0.003 | 0.006 | 189 | 2.03 |
| 5.4 | 0.000 | 0.293 | 0.007 | 0.003 | 0.005 | 0.001 | 0.002 | 0.002 | 0.005 | 0.001 | 0.002 | 96.5 | 1.1 |
| 5.6 | 0.000 | 0.021 | 0.000 | 0.000 | 0.000 | 0.000 | 0.000 | 0.000 | 0.000 | 0.000 | 0.000 | 30.3 | 0.364 |
| 9.0 | 0.000 | 0.000 | 0.000 | 0.000 | 0.000 | 0.000 | 0.000 | 0.000 | 0.000 | 0.005 | 0.000 | 43.7 | 3 |
| 9.2 | 0.000 | 0.000 | 0.000 | 0.001 | 0.001 | 0.000 | 0.000 | 0.000 | 0.000 | 0.074 | 0.000 | 144 | 9.91 |
| 9.4 | 0.000 | 0.000 | 0.002 | 0.003 | 0.002 | 0.000 | 0.000 | 0.001 | 0.000 | 0.296 | 0.000 | 301 | 20.6 |
| 9.6 | 0.000 | 0.001 | 0.004 | 0.005 | 0.001 | 0.000 | 0.000 | 0.003 | 0.001 | 0.477 | 0.000 | 409 | 28 |
| 9.8 | 0.000 | 0.001 | 0.003 | 0.003 | 0.001 | 0.000 | 0.001 | 0.004 | 0.001 | 0.416 | 0.000 | 369 | 25.2 |
| 10.0 | 0.000 | 0.000 | 0.001 | 0.001 | 0.000 | 0.000 | 0.000 | 0.002 | 0.000 | 0.156 | 0.000 | 217 | 14.8 |
| 10.2 | 0.000 | 0.000 | 0.000 | 0.000 | 0.000 | 0.000 | 0.000 | 0.000 | 0.000 | 0.019 | 0.000 | 80.5 | 5.48 |
| 10.4 | 0.000 | 0.000 | 0.000 | 0.000 | 0.000 | 0.000 | 0.000 | 0.000 | 0.000 | 0.001 | 0.000 | 18.3 | 1.24 |
| 16.6 | 0.000 | 0.000 | 0.000 | 0.000 | 0.000 | 0.000 | 0.000 | 0.010 | 0.000 | 0.000 | 0.000 | 136 | 4.15 |
| 16.8 | 0.003 | 0.000 | 0.000 | 0.000 | 0.000 | 0.000 | 0.000 | 0.138 | 0.000 | 0.000 | 0.000 | 468 | 14.3 |
| 17.0 | 0.007 | 0.002 | 0.000 | 0.000 | 0.000 | 0.000 | 0.000 | 0.548 | 0.000 | 0.000 | 0.000 | 1040 | 31.9 |
| 17.2 | 0.004 | 0.003 | 0.000 | 0.000 | 0.000 | 0.000 | 0.000 | 1.174 | 0.000 | 0.001 | 0.000 | 1490 | 45.5 |
| 17.4 | 0.001 | 0.002 | 0.000 | 0.000 | 0.000 | 0.000 | 0.000 | 0.970 | 0.000 | 0.001 | 0.000 | 1300 | 39.8 |
| 17.6 | 0.000 | 0.000 | 0.000 | 0.000 | 0.000 | 0.000 | 0.000 | 0.175 | 0.000 | 0.000 | 0.000 | 662 | 20.3 |
| 17.8 | 0.000 | 0.000 | 0.000 | 0.000 | 0.000 | 0.000 | 0.000 | 0.006 | 0.000 | 0.000 | 0.000 | 191 | 5.85 |
| 23.0 | 0.000 | 0.000 | 0.000 | 0.001 | 0.000 | 0.000 | 0.000 | 0.000 | 0.000 | 0.000 | 0.000 | 27 | 0.409 |
| 23.2 | 0.013 | 0.000 | 0.000 | 0.029 | 0.000 | 0.000 | 0.000 | 0.000 | 0.000 | 0.000 | 0.000 | 118 | 1.72 |
| 23.4 | 0.099 | 0.000 | 0.000 | 0.248 | 0.000 | 0.000 | 0.000 | 0.000 | 0.000 | 0.000 | 0.000 | 340 | 4.44 |
| 23.6 | 0.194 | 0.000 | 0.000 | 0.732 | 0.001 | 0.001 | 0.000 | 0.001 | 0.000 | 0.000 | 0.000 | 734 | 7.91 |
| 23.8 | 0.140 | 0.000 | 0.000 | 2.359 | 0.001 | 0.000 | 0.000 | 0.001 | 0.000 | 0.000 | 0.000 | 1260 | 10.9 |
| 24.0 | 0.054 | 0.001 | 0.000 | 4.982 | 0.000 | 0.000 | 0.000 | 0.000 | 0.000 | 0.000 | 0.000 | 1570 | 12 |
| 24.2 | 0.016 | 0.000 | 0.000 | 3.508 | 0.000 | 0.000 | 0.000 | 0.000 | 0.000 | 0.000 | 0.000 | 1330 | 10.2 |
| 24.4 | 0.068 | 0.000 | 0.000 | 0.716 | 0.001 | 0.000 | 0.000 | 0.000 | 0.000 | 0.000 | 0.000 | 855 | 8.91 |
| 24.6 | 0.328 | 0.000 | 0.001 | 0.146 | 0.002 | 0.001 | 0.000 | 0.003 | 0.000 | 0.000 | 0.000 | 676 | 11.1 |
| 24.8 | 0.516 | 0.000 | 0.002 | 0.231 | 0.003 | 0.001 | 0.000 | 0.004 | 0.001 | 0.000 | 0.000 | 667 | 12.8 |
| 25.0 | 0.313 | 0.000 | 0.001 | 0.186 | 0.001 | 0.001 | 0.000 | 0.001 | 0.000 | 0.000 | 0.000 | 508 | 9.87 |
| 25.2 | 0.076 | 0.000 | 0.000 | 0.053 | 0.000 | 0.000 | 0.000 | 0.000 | 0.000 | 0.000 | 0.000 | 250 | 4.81 |
| 25.4 | 0.005 | 0.000 | 0.000 | 0.004 | 0.000 | 0.000 | 0.000 | 0.000 | 0.000 | 0.000 | 0.000 | 76 | 1.45 |

The peaks at 1.5 keV are below. A peak's place in LAK is the energy that has the same share of the electrons above it.

| Phase | Binding energy (eV) | In LAK (eV) | Height (b/eV per atom) | Made of |
| --- | --- | --- | --- | --- |
| F1-1 | 1.5 ± <0.1 | 1.5 | 325 | Te p 92% |
| F1-1 | 5.0 ± 0.1 | 5.1 | 233 | F p 81% |
| F1-1 | 9.7 ± <0.1 | 9.7 | 409 | Te s 98% |
| F1-1 | 17.2 ± 0.2 | 17.4 | 1490 | Sr p 100% |
| F1-1 | 24.0 ± 0.2 | 24.2 | 1570 | Na p 92% |

## Na2Te, a competing phase

In r²SCAN, on a 7×7×7 mesh, the highest filled level is at 0.5950 eV. The settings and the last cycles are below, and then, as a sample of VASP's projections, those of the highest filled band at the first k-point. The atoms are 2 Na, 1 Te, in that order.

```
ENCUT = 500
ISMEAR = 0
SIGMA = 0.03
METAGGA = R2SCAN
LORBIT = 1
RWIGS = 1.45 1.38

       N       E                     dE             d eps       ncg     rms          rms(c)
DAV:   6    -0.359224066881E+02   -0.71280E-04   -0.34477E-06   840   0.166E-02    0.572E-03
DAV:   7    -0.359224058395E+02    0.84862E-06   -0.43854E-07   708   0.493E-03
   1 F= -.35922406E+02 E0= -.35922406E+02  d E =-.375910E-19

band    10 # energy    0.59497631 # occ.  2.00000000
ion      s     py     pz     px    dxy    dyz    dz2    dxz  x2-y2    tot
    1  0.000  0.003  0.000  0.003  0.000  0.007  0.000  0.007  0.000  0.021
    2  0.000  0.003  0.000  0.003  0.000  0.007  0.000  0.007  0.000  0.021
    3  0.000  0.236  0.000  0.236  0.000  0.000  0.000  0.000  0.000  0.472
tot    0.000  0.242  0.000  0.242  0.000  0.015  0.000  0.015  0.000  0.513
```

In LAK, on a 7×7×7 mesh, the highest filled level is at 0.7138 eV. The settings and the last cycles are below, and then, as a sample of VASP's projections, those of the highest filled band at the first k-point. The atoms are 2 Na, 1 Te, in that order.

```
ENCUT = 500
ISMEAR = 0
SIGMA = 0.03
METAGGA = LAK
LORBIT = 1
RWIGS = 1.45 1.38

       N       E                     dE             d eps       ncg     rms          rms(c)
DAV:   9     0.261653206225E+02    0.18638E-04   -0.10235E-07   460   0.212E-03    0.599E-04
DAV:  10     0.261653179544E+02   -0.26681E-05   -0.15237E-08   448   0.106E-03
   1 F= 0.26165318E+02 E0= 0.26165318E+02  d E =-.775382E-14

band    10 # energy    0.71376613 # occ.  2.00000000
ion      s     py     pz     px    dxy    dyz    dz2    dxz  x2-y2    tot
    1  0.000  0.003  0.000  0.003  0.000  0.008  0.000  0.008  0.000  0.021
    2  0.000  0.003  0.000  0.003  0.000  0.008  0.000  0.008  0.000  0.021
    3  0.000  0.232  0.000  0.232  0.000  0.000  0.000  0.000  0.000  0.464
tot    0.000  0.238  0.000  0.238  0.000  0.015  0.000  0.015  0.000  0.507
```

The filled states of r²SCAN, per eV and atom, summed from VASP's projections with a Gaussian of standard deviation 0.15 eV, and the two spectra in barns per eV and atom, are below. Rows with next to no filled states are left out.

| Binding energy (eV) | Na s | Na p | Na d | Te s | Te p | At 1.5 keV | At 6 keV |
| --- | --- | --- | --- | --- | --- | --- | --- |
| -0.4 | 0.000 | 0.000 | 0.000 | 0.000 | 0.001 | 30.6 | 1.4 |
| -0.2 | 0.000 | 0.002 | 0.002 | 0.000 | 0.037 | 127 | 5.84 |
| 0.0 | 0.001 | 0.015 | 0.012 | 0.000 | 0.252 | 333 | 15.2 |
| 0.2 | 0.004 | 0.046 | 0.025 | 0.000 | 0.613 | 571 | 26.1 |
| 0.4 | 0.013 | 0.069 | 0.025 | 0.001 | 0.746 | 681 | 31.1 |
| 0.6 | 0.018 | 0.060 | 0.015 | 0.001 | 0.572 | 605 | 27.6 |
| 0.8 | 0.027 | 0.036 | 0.008 | 0.002 | 0.353 | 454 | 20.6 |
| 1.0 | 0.034 | 0.021 | 0.006 | 0.003 | 0.257 | 353 | 16 |
| 1.2 | 0.046 | 0.017 | 0.005 | 0.004 | 0.247 | 340 | 15.2 |
| 1.4 | 0.081 | 0.024 | 0.006 | 0.004 | 0.362 | 355 | 15.8 |
| 1.6 | 0.073 | 0.021 | 0.004 | 0.003 | 0.308 | 297 | 13.2 |
| 1.8 | 0.024 | 0.008 | 0.001 | 0.001 | 0.100 | 166 | 7.39 |
| 2.0 | 0.003 | 0.001 | 0.000 | 0.000 | 0.013 | 59 | 2.62 |
| 2.2 | 0.000 | 0.000 | 0.000 | 0.000 | 0.000 | 13 | 0.576 |
| 8.6 | 0.000 | 0.000 | 0.000 | 0.001 | 0.000 | 52.6 | 3.62 |
| 8.8 | 0.000 | 0.001 | 0.000 | 0.050 | 0.000 | 226 | 15.5 |
| 9.0 | 0.003 | 0.008 | 0.003 | 0.510 | 0.000 | 538 | 37 |
| 9.2 | 0.010 | 0.015 | 0.006 | 1.047 | 0.000 | 717 | 49.3 |
| 9.4 | 0.008 | 0.006 | 0.002 | 0.506 | 0.000 | 542 | 37.3 |
| 9.6 | 0.002 | 0.001 | 0.000 | 0.071 | 0.000 | 235 | 16.1 |
| 9.8 | 0.000 | 0.000 | 0.000 | 0.003 | 0.000 | 59.1 | 4.06 |
| 23.2 | 0.000 | 0.003 | 0.000 | 0.000 | 0.000 | 152 | 0.983 |
| 23.4 | 0.000 | 0.260 | 0.000 | 0.000 | 0.000 | 726 | 4.7 |
| 23.6 | 0.000 | 4.004 | 0.000 | 0.000 | 0.000 | 1880 | 12.2 |
| 23.8 | 0.000 | 10.482 | 0.000 | 0.000 | 0.000 | 2620 | 17 |
| 24.0 | 0.000 | 4.670 | 0.000 | 0.000 | 0.000 | 1980 | 12.8 |
| 24.2 | 0.000 | 0.354 | 0.000 | 0.000 | 0.000 | 808 | 5.23 |
| 24.4 | 0.000 | 0.005 | 0.000 | 0.000 | 0.000 | 178 | 1.15 |

The peaks at 1.5 keV are below. A peak's place in LAK is the energy that has the same share of the electrons above it.

| Phase | Binding energy (eV) | In LAK (eV) | Height (b/eV per atom) | Made of |
| --- | --- | --- | --- | --- |
| Na2Te | 0.4 ± <0.1 | 0.4 | 681 | Te p 99% |
| Na2Te | 9.2 ± <0.1 | 9.2 | 717 | Te s 100% |
| Na2Te | 23.8 ± 0.2 | 24.0 | 2620 | Na p 100% |

## SrF2, a competing phase

In r²SCAN, on a 8×8×8 mesh, the highest filled level is at -0.8502 eV. The settings and the last cycles are below, and then, as a sample of VASP's projections, those of the highest filled band at the first k-point. The atoms are 2 F, 1 Sr, in that order.

```
ENCUT = 500
ISMEAR = 0
SIGMA = 0.03
METAGGA = R2SCAN
LORBIT = 1
RWIGS = 0.85 1.45

       N       E                     dE             d eps       ncg     rms          rms(c)
DAV:   5    -0.387679776667E+02   -0.28559E-04   -0.71876E-05  1344   0.796E-02    0.250E-01
DAV:   6    -0.387679747753E+02    0.28914E-05   -0.13660E-05  1516   0.299E-02
   1 F= -.38767975E+02 E0= -.38767975E+02  d E =-.120925E-31

band    12 # energy   -0.95103921 # occ.  2.00000000
ion      s     py     pz     px    dxy    dyz    dz2    dxz  x2-y2  fy3x2   fxyz   fyz2    fz3   fxz2   fzx2    fx3    tot
    1  0.000  0.194  0.000  0.194  0.000  0.000  0.000  0.000  0.000  0.000  0.000  0.000  0.000  0.000  0.000  0.000  0.388
    2  0.000  0.194  0.000  0.194  0.000  0.000  0.000  0.000  0.000  0.000  0.000  0.000  0.000  0.000  0.000  0.000  0.388
    3  0.000  0.006  0.000  0.006  0.000  0.000  0.000  0.000  0.000  0.002  0.000  0.001  0.000  0.001  0.000  0.002  0.019
tot    0.000  0.394  0.000  0.394  0.000  0.000  0.000  0.000  0.000  0.002  0.000  0.001  0.000  0.001  0.000  0.002  0.795
```

In LAK, on a 8×8×8 mesh, the highest filled level is at -0.8318 eV. The settings and the last cycles are below, and then, as a sample of VASP's projections, those of the highest filled band at the first k-point. The atoms are 2 F, 1 Sr, in that order.

```
ENCUT = 500
ISMEAR = 0
SIGMA = 0.03
METAGGA = LAK
LORBIT = 1
RWIGS = 0.85 1.45

       N       E                     dE             d eps       ncg     rms          rms(c)
DAV:   8    -0.599054464019E+00    0.50303E-05   -0.62008E-05  1616   0.104E-01    0.329E-01
DAV:   9    -0.599054440534E+00    0.23485E-07   -0.24772E-05  1352   0.461E-02
   1 F= -.59905444E+00 E0= -.59905444E+00  d E =-.981204E-17

band    12 # energy   -0.93879908 # occ.  2.00000000
ion      s     py     pz     px    dxy    dyz    dz2    dxz  x2-y2  fy3x2   fxyz   fyz2    fz3   fxz2   fzx2    fx3    tot
    1  0.000  0.064  0.259  0.065  0.000  0.000  0.000  0.000  0.000  0.000  0.000  0.000  0.000  0.000  0.000  0.000  0.388
    2  0.000  0.064  0.259  0.065  0.000  0.000  0.000  0.000  0.000  0.000  0.000  0.000  0.000  0.000  0.000  0.000  0.388
    3  0.000  0.002  0.008  0.002  0.000  0.000  0.000  0.000  0.000  0.001  0.000  0.000  0.004  0.000  0.000  0.001  0.018
tot    0.000  0.131  0.525  0.131  0.000  0.000  0.000  0.000  0.000  0.001  0.000  0.000  0.004  0.000  0.000  0.001  0.794
```

The filled states of r²SCAN, per eV and atom, summed from VASP's projections with a Gaussian of standard deviation 0.15 eV, and the two spectra in barns per eV and atom, are below. Rows with next to no filled states are left out.

| Binding energy (eV) | F s | F p | Sr s | Sr p | Sr d | Sr f | At 1.5 keV | At 6 keV |
| --- | --- | --- | --- | --- | --- | --- | --- | --- |
| -0.4 | 0.000 | 0.004 | 0.000 | 0.000 | 0.000 | 0.000 | 21.5 | 0.201 |
| -0.2 | 0.000 | 0.151 | 0.000 | 0.002 | 0.001 | 0.001 | 88.8 | 0.846 |
| 0.0 | 0.000 | 1.163 | 0.000 | 0.016 | 0.009 | 0.006 | 217 | 2.13 |
| 0.2 | 0.000 | 2.347 | 0.001 | 0.037 | 0.023 | 0.012 | 332 | 3.39 |
| 0.4 | 0.001 | 1.988 | 0.001 | 0.039 | 0.022 | 0.011 | 351 | 3.82 |
| 0.6 | 0.001 | 1.349 | 0.002 | 0.033 | 0.017 | 0.008 | 311 | 3.7 |
| 0.8 | 0.001 | 1.163 | 0.005 | 0.031 | 0.021 | 0.005 | 298 | 3.87 |
| 1.0 | 0.002 | 1.490 | 0.010 | 0.041 | 0.036 | 0.005 | 330 | 4.49 |
| 1.2 | 0.001 | 1.792 | 0.011 | 0.051 | 0.058 | 0.004 | 351 | 4.81 |
| 1.4 | 0.001 | 1.520 | 0.011 | 0.038 | 0.058 | 0.003 | 303 | 4.15 |
| 1.6 | 0.001 | 0.868 | 0.012 | 0.013 | 0.033 | 0.002 | 201 | 2.79 |
| 1.8 | 0.000 | 0.360 | 0.009 | 0.003 | 0.011 | 0.001 | 102 | 1.48 |
| 2.0 | 0.000 | 0.107 | 0.003 | 0.001 | 0.003 | 0.000 | 40.7 | 0.632 |
| 2.2 | 0.000 | 0.016 | 0.001 | 0.000 | 0.000 | 0.000 | 12.3 | 0.204 |
| 2.4 | 0.000 | 0.001 | 0.000 | 0.000 | 0.000 | 0.000 | 2.63 | 0.0458 |
| 11.4 | 0.000 | 0.000 | 0.000 | 0.004 | 0.000 | 0.000 | 191 | 5.81 |
| 11.6 | 0.004 | 0.000 | 0.000 | 0.122 | 0.000 | 0.000 | 859 | 26.2 |
| 11.8 | 0.027 | 0.006 | 0.000 | 0.979 | 0.000 | 0.000 | 2390 | 72.8 |
| 12.0 | 0.049 | 0.025 | 0.000 | 2.949 | 0.000 | 0.000 | 4110 | 126 |
| 12.2 | 0.026 | 0.038 | 0.000 | 3.495 | 0.000 | 0.000 | 4340 | 133 |
| 12.4 | 0.004 | 0.016 | 0.000 | 1.286 | 0.000 | 0.000 | 2750 | 84 |
| 12.6 | 0.000 | 0.002 | 0.000 | 0.116 | 0.000 | 0.000 | 1020 | 31.3 |
| 12.8 | 0.000 | 0.000 | 0.000 | 0.002 | 0.000 | 0.000 | 220 | 6.73 |
| 19.8 | 0.008 | 0.000 | 0.000 | 0.000 | 0.000 | 0.000 | 162 | 3.44 |
| 20.0 | 0.154 | 0.000 | 0.000 | 0.000 | 0.000 | 0.000 | 627 | 13.4 |
| 20.2 | 0.889 | 0.000 | 0.001 | 0.005 | 0.003 | 0.001 | 1510 | 32.4 |
| 20.4 | 1.949 | 0.000 | 0.005 | 0.024 | 0.006 | 0.002 | 2290 | 49.3 |
| 20.6 | 1.841 | 0.000 | 0.007 | 0.035 | 0.003 | 0.001 | 2160 | 46.6 |
| 20.8 | 0.529 | 0.000 | 0.002 | 0.012 | 0.001 | 0.000 | 1240 | 26.7 |
| 21.0 | 0.034 | 0.000 | 0.000 | 0.001 | 0.000 | 0.000 | 415 | 8.96 |
| 30.2 | 0.000 | 0.000 | 0.002 | 0.000 | 0.000 | 0.000 | 184 | 11.5 |
| 30.4 | 0.000 | 0.000 | 0.105 | 0.000 | 0.000 | 0.000 | 741 | 46.5 |
| 30.6 | 0.002 | 0.000 | 0.974 | 0.000 | 0.000 | 0.000 | 1620 | 101 |
| 30.8 | 0.003 | 0.001 | 1.572 | 0.000 | 0.000 | 0.000 | 1910 | 120 |
| 31.0 | 0.001 | 0.000 | 0.443 | 0.000 | 0.000 | 0.000 | 1230 | 77 |
| 31.2 | 0.000 | 0.000 | 0.022 | 0.000 | 0.000 | 0.000 | 427 | 26.8 |

The peaks at 1.5 keV are below. A peak's place in LAK is the energy that has the same share of the electrons above it.

| Phase | Binding energy (eV) | In LAK (eV) | Height (b/eV per atom) | Made of |
| --- | --- | --- | --- | --- |
| SrF2 | 0.3 ± <0.1 | 0.3 | 354 | F p 78%, Sr p 19% |
| SrF2 | 1.2 ± <0.1 | 1.2 | 351 | F p 66%, Sr p 24% |
| SrF2 | 12.1 ± 0.1 | 12.2 | 4500 | Sr p 99% |
| SrF2 | 20.5 ± 0.6 | 21.1 | 2370 | F s 98% |
| SrF2 | 30.8 ± 0.3 | 31.1 | 1910 | Sr s 100% |

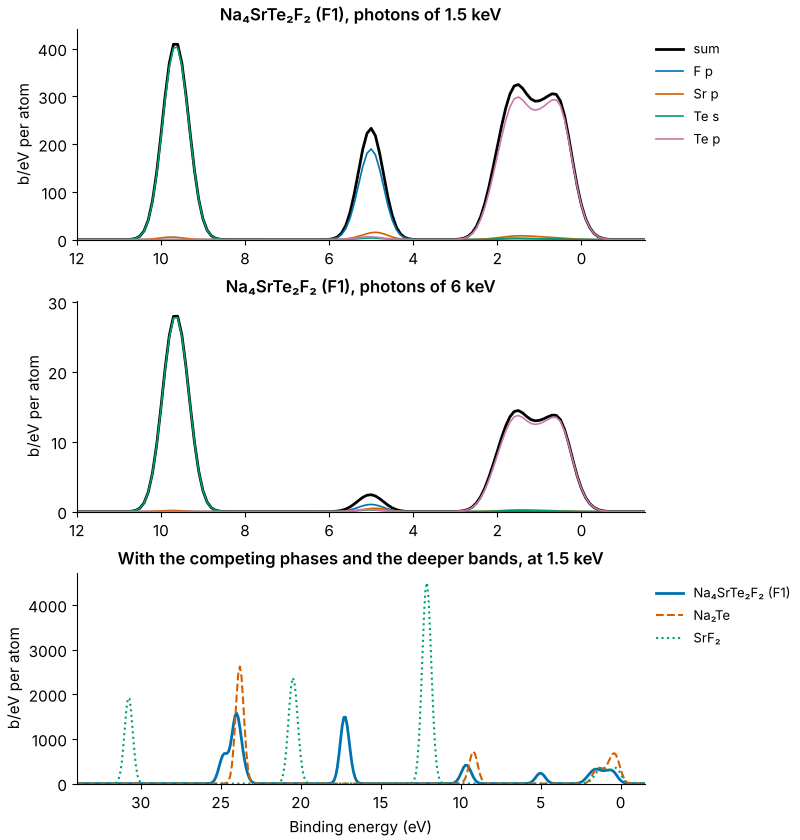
The valence photoemission of Na4SrTe2F2 (F1) in r²SCAN without spin–orbit coupling, by orbital at two photon energies, and beside its competing phases. Each crystal's energies are counted from its own valence top, or Fermi level if it has no gap, and lines are drawn 0.6 eV wide. The first two panels are scaled to the upper band, so a deeper peak may run off them.

## Wall times

Each is the whole time from the start to the converged result. Like runs can differ several times over from one machine to another.

```
VASP, r²SCAN, valence states, Na4SrTe2F2 (F1-1), 18 atoms, 500 eV, 6×4×2 k-points: 3.3 min on 16 virtual CPU cores (AMD EPYC)
VASP, LAK, valence states, Na4SrTe2F2 (F1-1), 18 atoms, 500 eV, 6×4×2 k-points: 3.8 min on 16 virtual CPU cores (AMD EPYC)
VASP, r²SCAN, valence states, Na2Te, 3 atoms, 500 eV, 7×7×7 k-points: 0.27 min on 16 virtual CPU cores (AMD EPYC)
VASP, LAK, valence states, Na2Te, 3 atoms, 500 eV, 7×7×7 k-points: 1.4 min on 16 virtual CPU cores (AMD EPYC)
VASP, r²SCAN, valence states, SrF2, 3 atoms, 500 eV, 8×8×8 k-points: 0.25 min on 16 virtual CPU cores (AMD EPYC)
VASP, LAK, valence states, SrF2, 3 atoms, 500 eV, 8×8×8 k-points: 0.33 min on 16 virtual CPU cores (Intel(R) Xeon(R) Processor)
```
